# Local structure and the atoms' vibrations: Rb9Ca5Sn4H27, polymorph S10

The nominal charges in Rb9Ca5Sn4H27 are Rb +1, Ca +2, Sn +2 and H -1.

The phonons here are calculated in the learned interatomic potential that was used for the structure search.

Total scattering and X-ray absorption fine structure see distances between atoms, blurred by vibration. Neighbours tend to move together, so the blur is less than their separate motions would give. For two atoms joined by the unit vector d, the mean square relative displacement is σ² = d·U₁·d + d·U₂·d − 2⟨(d·u₁)(d·u₂)⟩, where U is an atom's own mean square displacement and the last term is summed over all the phonons with their phases.

## Polymorph S10

The phonons are the learned potential's, from a supercell of 2070 atoms and a mesh of 12×8×4 wave vectors. Distances are those of its static structure, with no thermal expansion.

### Near contacts

Each row is a set of contacts that symmetry makes equal, in the first shell of its two elements. Two elements are listed if their shortest distance is within 1.25 times the larger of their nearest-neighbour distances. A shell ends at the widest gap in their distances that begins within 1.35 times the shortest. σ² is in Å². The last column is the share of the two atoms' separate motion at 300 K that their moving together removes.

| Pair | Length (Å) | In the primitive cell | σ² at 20 K | σ² at 100 K | σ² at 200 K | σ² at 300 K | σ² at 450 K | σ² at 600 K | Correlation |
| --- | --- | --- | --- | --- | --- | --- | --- | --- | --- |
| H–H | 0.750 | 1 | 0.0078 | 0.0078 | 0.0078 | 0.0078 | 0.0078 | 0.0078 | 97% |
| H–H | 0.750 | 1 | 0.0079 | 0.0079 | 0.0079 | 0.0079 | 0.0079 | 0.0079 | 96% |
| Ca–H | 2.167 | 1 | 0.0158 | 0.0162 | 0.0169 | 0.0178 | 0.0199 | 0.0225 | 66% |
| Ca–H | 2.193 | 1 | 0.0147 | 0.0149 | 0.0155 | 0.0162 | 0.0178 | 0.0198 | 63% |
| Ca–H | 2.201 | 1 | 0.0183 | 0.0194 | 0.0211 | 0.0235 | 0.0278 | 0.0329 | 71% |
| Ca–H | 2.203 | 1 | 0.0170 | 0.0175 | 0.0185 | 0.0199 | 0.0227 | 0.0262 | 65% |
| Ca–H | 2.210 | 1 | 0.0172 | 0.0174 | 0.0180 | 0.0189 | 0.0210 | 0.0239 | 75% |
| Ca–H | 2.212 | 1 | 0.0177 | 0.0178 | 0.0182 | 0.0191 | 0.0212 | 0.0241 | 76% |
| Ca–H | 2.213 | 1 | 0.0152 | 0.0156 | 0.0164 | 0.0174 | 0.0195 | 0.0221 | 62% |
| Ca–H | 2.214 | 1 | 0.0175 | 0.0176 | 0.0178 | 0.0182 | 0.0198 | 0.0221 | 65% |
| Ca–H | 2.230 | 1 | 0.0159 | 0.0161 | 0.0168 | 0.0179 | 0.0201 | 0.0228 | 63% |
| Ca–H | 2.236 | 1 | 0.0178 | 0.0180 | 0.0185 | 0.0193 | 0.0214 | 0.0243 | 63% |
| Ca–H | 2.243 | 1 | 0.0189 | 0.0190 | 0.0194 | 0.0203 | 0.0225 | 0.0257 | 63% |
| Ca–H | 2.244 | 1 | 0.0171 | 0.0173 | 0.0179 | 0.0188 | 0.0211 | 0.0240 | 59% |
| Ca–H | 2.244 | 1 | 0.0172 | 0.0175 | 0.0182 | 0.0193 | 0.0216 | 0.0247 | 62% |
| Ca–H | 2.248 | 1 | 0.0188 | 0.0190 | 0.0194 | 0.0202 | 0.0224 | 0.0255 | 66% |
| Ca–H | 2.252 | 1 | 0.0186 | 0.0189 | 0.0197 | 0.0209 | 0.0237 | 0.0273 | 67% |
| Ca–H | 2.270 | 1 | 0.0197 | 0.0203 | 0.0215 | 0.0232 | 0.0270 | 0.0316 | 56% |
| Ca–H | 2.279 | 1 | 0.0189 | 0.0191 | 0.0197 | 0.0207 | 0.0232 | 0.0266 | 57% |
| Ca–H | 2.295 | 1 | 0.0200 | 0.0201 | 0.0207 | 0.0218 | 0.0245 | 0.0283 | 60% |
| Ca–H | 2.298 | 1 | 0.0200 | 0.0202 | 0.0207 | 0.0218 | 0.0246 | 0.0284 | 59% |
| Ca–H | 2.299 | 1 | 0.0213 | 0.0216 | 0.0223 | 0.0237 | 0.0272 | 0.0318 | 57% |
| Ca–H | 2.317 | 1 | 0.0194 | 0.0198 | 0.0209 | 0.0226 | 0.0261 | 0.0305 | 55% |
| Ca–H | 2.317 | 1 | 0.0211 | 0.0215 | 0.0223 | 0.0239 | 0.0276 | 0.0323 | 60% |
| Ca–H | 2.324 | 1 | 0.0229 | 0.0237 | 0.0256 | 0.0283 | 0.0340 | 0.0409 | 54% |
| Ca–H | 2.335 | 1 | 0.0221 | 0.0227 | 0.0239 | 0.0260 | 0.0306 | 0.0362 | 52% |
| Ca–H | 2.351 | 1 | 0.0222 | 0.0226 | 0.0237 | 0.0257 | 0.0301 | 0.0356 | 58% |
| Ca–H | 2.361 | 1 | 0.0236 | 0.0246 | 0.0266 | 0.0296 | 0.0358 | 0.0432 | 54% |
| Ca–H | 2.370 | 1 | 0.0240 | 0.0254 | 0.0281 | 0.0320 | 0.0395 | 0.0481 | 52% |
| Ca–H | 2.395 | 1 | 0.0226 | 0.0231 | 0.0244 | 0.0266 | 0.0314 | 0.0374 | 49% |
| Ca–H | 2.398 | 1 | 0.0265 | 0.0282 | 0.0323 | 0.0379 | 0.0482 | 0.0598 | 42% |
| Ca–H | 2.411 | 1 | 0.0266 | 0.0271 | 0.0291 | 0.0327 | 0.0401 | 0.0488 | 47% |
| Ca–H | 2.430 | 1 | 0.0262 | 0.0268 | 0.0286 | 0.0319 | 0.0388 | 0.0470 | 58% |
| Ca–H | 2.475 | 1 | 0.0279 | 0.0291 | 0.0323 | 0.0374 | 0.0470 | 0.0579 | 41% |
| Ca–H | 2.485 | 1 | 0.0341 | 0.0486 | 0.0703 | 0.0942 | 0.1321 | 0.1714 | 9% |
| Ca–H | 2.529 | 1 | 0.0277 | 0.0289 | 0.0324 | 0.0374 | 0.0471 | 0.0581 | 40% |
| Rb–H | 2.723 | 1 | 0.0240 | 0.0251 | 0.0272 | 0.0303 | 0.0367 | 0.0443 | 56% |
| Rb–H | 2.733 | 1 | 0.0273 | 0.0285 | 0.0311 | 0.0352 | 0.0435 | 0.0533 | 59% |
| Rb–H | 2.774 | 1 | 0.0248 | 0.0274 | 0.0318 | 0.0372 | 0.0471 | 0.0582 | 51% |
| Rb–H | 2.783 | 1 | 0.0247 | 0.0282 | 0.0342 | 0.0417 | 0.0546 | 0.0686 | 58% |
| Rb–H | 2.807 | 1 | 0.0368 | 0.0400 | 0.0510 | 0.0654 | 0.0894 | 0.1147 | 64% |
| Rb–H | 2.814 | 1 | 0.0287 | 0.0312 | 0.0370 | 0.0446 | 0.0582 | 0.0730 | 71% |
| Rb–H | 2.842 | 1 | 0.0251 | 0.0289 | 0.0356 | 0.0439 | 0.0579 | 0.0730 | 35% |
| Rb–H | 2.866 | 1 | 0.0213 | 0.0246 | 0.0303 | 0.0365 | 0.0469 | 0.0583 | 37% |
| Rb–H | 2.869 | 1 | 0.0275 | 0.0314 | 0.0384 | 0.0470 | 0.0617 | 0.0777 | 51% |
| Rb–H | 2.875 | 1 | 0.0328 | 0.0356 | 0.0426 | 0.0523 | 0.0694 | 0.0879 | 44% |
| Rb–H | 2.875 | 1 | 0.0279 | 0.0305 | 0.0356 | 0.0423 | 0.0545 | 0.0680 | 32% |
| Rb–H | 2.885 | 1 | 0.0273 | 0.0330 | 0.0430 | 0.0548 | 0.0743 | 0.0948 | 46% |
| Rb–H | 2.897 | 1 | 0.0259 | 0.0282 | 0.0325 | 0.0382 | 0.0486 | 0.0602 | 38% |
| Rb–H | 2.903 | 1 | 0.0264 | 0.0331 | 0.0444 | 0.0574 | 0.0786 | 0.1007 | 36% |
| Rb–H | 2.904 | 1 | 0.0312 | 0.0353 | 0.0426 | 0.0520 | 0.0686 | 0.0866 | 43% |
| Rb–H | 2.918 | 1 | 0.0287 | 0.0323 | 0.0389 | 0.0472 | 0.0618 | 0.0777 | 31% |
| Rb–H | 2.920 | 1 | 0.0333 | 0.0364 | 0.0441 | 0.0545 | 0.0726 | 0.0921 | 42% |
| Rb–H | 2.920 | 1 | 0.0322 | 0.0350 | 0.0411 | 0.0496 | 0.0649 | 0.0817 | 41% |
| Rb–H | 2.921 | 1 | 0.0303 | 0.0394 | 0.0547 | 0.0721 | 0.1000 | 0.1290 | 35% |
| Rb–H | 2.933 | 1 | 0.0309 | 0.0367 | 0.0468 | 0.0594 | 0.0806 | 0.1030 | 40% |
| Rb–H | 2.939 | 1 | 0.0362 | 0.0410 | 0.0523 | 0.0667 | 0.0908 | 0.1164 | 48% |
| Rb–H | 2.949 | 1 | 0.0221 | 0.0271 | 0.0353 | 0.0441 | 0.0583 | 0.0735 | 34% |
| Rb–H | 2.958 | 1 | 0.0411 | 0.0488 | 0.0642 | 0.0833 | 0.1151 | 0.1485 | 28% |
| Rb–H | 2.967 | 1 | 0.0349 | 0.0383 | 0.0464 | 0.0574 | 0.0767 | 0.0974 | 41% |
| Rb–H | 2.968 | 1 | 0.0337 | 0.0386 | 0.0474 | 0.0588 | 0.0786 | 0.1000 | 36% |
| Rb–H | 2.969 | 1 | 0.0240 | 0.0273 | 0.0331 | 0.0398 | 0.0514 | 0.0640 | 35% |
| Rb–H | 2.972 | 1 | 0.0342 | 0.0421 | 0.0545 | 0.0694 | 0.0945 | 0.1212 | 21% |
| Rb–H | 2.977 | 1 | 0.0383 | 0.0439 | 0.0578 | 0.0749 | 0.1031 | 0.1328 | 34% |
| Rb–H | 2.995 | 1 | 0.0499 | 0.0558 | 0.0746 | 0.0982 | 0.1371 | 0.1778 | 64% |
| Rb–H | 3.000 | 1 | 0.0343 | 0.0388 | 0.0477 | 0.0592 | 0.0792 | 0.1008 | 32% |
| Rb–H | 3.002 | 1 | 0.0343 | 0.0393 | 0.0484 | 0.0601 | 0.0805 | 0.1025 | 27% |
| Rb–H | 3.005 | 1 | 0.0346 | 0.0428 | 0.0564 | 0.0726 | 0.0996 | 0.1280 | 31% |
| Rb–H | 3.006 | 1 | 0.0327 | 0.0438 | 0.0615 | 0.0816 | 0.1140 | 0.1477 | 26% |
| Rb–H | 3.007 | 1 | 0.0335 | 0.0394 | 0.0505 | 0.0642 | 0.0873 | 0.1117 | 30% |
| Rb–H | 3.008 | 1 | 0.0357 | 0.0398 | 0.0482 | 0.0597 | 0.0798 | 0.1015 | 32% |
| Rb–H | 3.017 | 1 | 0.0349 | 0.0395 | 0.0482 | 0.0598 | 0.0800 | 0.1018 | 37% |
| Rb–H | 3.018 | 1 | 0.0498 | 0.0545 | 0.0694 | 0.0899 | 0.1245 | 0.1610 | 59% |
| Rb–H | 3.020 | 1 | 0.0476 | 0.0523 | 0.0667 | 0.0861 | 0.1190 | 0.1537 | 48% |
| Rb–H | 3.030 | 1 | 0.0440 | 0.0502 | 0.0654 | 0.0848 | 0.1172 | 0.1513 | 23% |
| Rb–H | 3.037 | 1 | 0.0365 | 0.0442 | 0.0586 | 0.0762 | 0.1051 | 0.1355 | 27% |
| Rb–H | 3.044 | 1 | 0.0501 | 0.0578 | 0.0785 | 0.1042 | 0.1462 | 0.1900 | 38% |
| Rb–H | 3.054 | 1 | 0.0438 | 0.0497 | 0.0626 | 0.0801 | 0.1099 | 0.1415 | 23% |
| Rb–H | 3.064 | 1 | 0.0409 | 0.0500 | 0.0667 | 0.0870 | 0.1205 | 0.1558 | 19% |
| Rb–H | 3.068 | 1 | 0.0297 | 0.0343 | 0.0426 | 0.0527 | 0.0700 | 0.0887 | 28% |
| Rb–H | 3.071 | 1 | 0.0265 | 0.0308 | 0.0384 | 0.0473 | 0.0624 | 0.0787 | 34% |
| Rb–H | 3.073 | 1 | 0.0445 | 0.0507 | 0.0644 | 0.0826 | 0.1137 | 0.1466 | 22% |
| Rb–H | 3.074 | 1 | 0.0369 | 0.0428 | 0.0538 | 0.0679 | 0.0920 | 0.1178 | 27% |
| Rb–H | 3.096 | 1 | 0.0406 | 0.0482 | 0.0645 | 0.0844 | 0.1171 | 0.1513 | 30% |
| Rb–H | 3.116 | 1 | 0.0703 | 0.0847 | 0.1253 | 0.1733 | 0.2497 | 0.3279 | 54% |
| Rb–H | 3.119 | 1 | 0.0383 | 0.0453 | 0.0586 | 0.0750 | 0.1028 | 0.1322 | 22% |
| Rb–H | 3.134 | 1 | 0.0320 | 0.0478 | 0.0706 | 0.0949 | 0.1335 | 0.1733 | 29% |
| Rb–H | 3.146 | 1 | 0.0647 | 0.1046 | 0.1722 | 0.2452 | 0.3580 | 0.4725 | −1% |
| Rb–H | 3.157 | 1 | 0.0570 | 0.0701 | 0.1005 | 0.1366 | 0.1947 | 0.2546 | 22% |
| Rb–H | 3.179 | 1 | 0.0456 | 0.0924 | 0.1553 | 0.2210 | 0.3220 | 0.4246 | −2% |
| Rb–H | 3.182 | 1 | 0.0266 | 0.0371 | 0.0532 | 0.0703 | 0.0974 | 0.1254 | 9% |
| Rb–H | 3.186 | 1 | 0.0540 | 0.0626 | 0.0859 | 0.1151 | 0.1627 | 0.2120 | 35% |
| Rb–H | 3.213 | 1 | 0.0372 | 0.0449 | 0.0593 | 0.0766 | 0.1055 | 0.1358 | 19% |
| Rb–H | 3.222 | 1 | 0.0485 | 0.0608 | 0.0873 | 0.1182 | 0.1676 | 0.2186 | 11% |
| Rb–H | 3.251 | 1 | 0.0375 | 0.0543 | 0.0801 | 0.1088 | 0.1543 | 0.2012 | 8% |
| Rb–H | 3.252 | 1 | 0.0441 | 0.0598 | 0.0854 | 0.1149 | 0.1624 | 0.2116 | −5% |
| Rb–H | 3.253 | 1 | 0.0394 | 0.0576 | 0.0864 | 0.1182 | 0.1684 | 0.2199 | 2% |
| Rb–H | 3.261 | 1 | 0.0594 | 0.0871 | 0.1372 | 0.1925 | 0.2789 | 0.3669 | 6% |
| Sn–H | 1.784 | 1 | 0.0104 | 0.0104 | 0.0104 | 0.0105 | 0.0106 | 0.0110 | 89% |
| Sn–H | 1.790 | 1 | 0.0106 | 0.0106 | 0.0106 | 0.0106 | 0.0108 | 0.0112 | 85% |
| Sn–H | 1.790 | 1 | 0.0105 | 0.0105 | 0.0106 | 0.0106 | 0.0108 | 0.0111 | 88% |
| Sn–H | 1.795 | 1 | 0.0107 | 0.0108 | 0.0108 | 0.0108 | 0.0110 | 0.0114 | 88% |
| Sn–H | 1.806 | 1 | 0.0110 | 0.0110 | 0.0111 | 0.0111 | 0.0113 | 0.0117 | 88% |
| Sn–H | 1.807 | 1 | 0.0108 | 0.0109 | 0.0109 | 0.0110 | 0.0112 | 0.0117 | 82% |
| Sn–H | 1.810 | 1 | 0.0111 | 0.0111 | 0.0111 | 0.0112 | 0.0114 | 0.0118 | 91% |
| Sn–H | 1.818 | 1 | 0.0112 | 0.0112 | 0.0113 | 0.0114 | 0.0117 | 0.0123 | 84% |

Where a shell is narrow, a measurement sees its thermal σ² and the static variance of its lengths added together. By kind, and split at any gap of over 0.2 Å, these are:

| Pair | Contacts in the primitive cell | Mean length (Å) | Static variance (Å²) | Thermal σ² at 20 K (Å²) | At 300 K | Range of lengths (Å) | Range of σ² at 300 K |
| --- | --- | --- | --- | --- | --- | --- | --- |
| H–H | 2 | 0.750 | 0.0000 | 0.0078 | 0.0078 | 0.750 to 0.750 | 0.0078 to 0.0079 |
| Ca–H | 34 | 2.301 | 0.0083 | 0.0207 | 0.0260 | 2.167 to 2.529 | 0.0162 to 0.0942 |
| Rb–H | 62 | 3.004 | 0.0174 | 0.0366 | 0.0777 | 2.723 to 3.261 | 0.0303 to 0.2452 |
| Sn–H | 8 | 1.800 | 0.0001 | 0.0108 | 0.0109 | 1.784 to 1.818 | 0.0105 to 0.0114 |

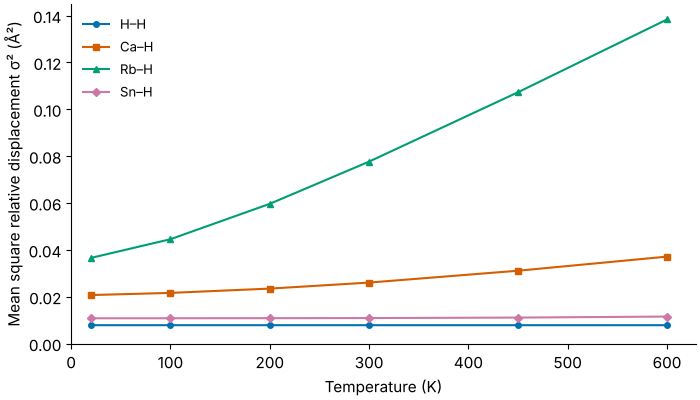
The mean σ² of each kind of near contact in S10. A stiff bond has a small value that rises slowly.

### Pair distribution

Every pair within 13.5 Å adds a Gaussian of variance σ² at its distance. With ρᵢⱼ(r) the pairs of two elements per Å and per atom, each counted from both of its atoms, ρ the atoms per Å³ and w an element's weight, G(r) = Σ wᵢ·wⱼ·ρᵢⱼ(r)/(⟨w⟩²·r) − 4πr·ρ. Here ρ = 1/19.715. For X-rays w is taken as the atomic number. At 300 K, in 1/Å²:

| r (Å) | X-rays |
| --- | --- |
| 1.20 | −0.76 |
| 1.30 | −0.83 |
| 1.40 | −0.89 |
| 1.50 | −0.95 |
| 1.60 | −0.99 |
| 1.70 | −0.97 |
| 1.80 | −0.97 |
| 1.90 | −1.10 |
| 2.00 | −1.21 |
| 2.10 | −1.24 |
| 2.20 | −1.26 |
| 2.30 | −1.31 |
| 2.40 | −1.40 |
| 2.50 | −1.47 |
| 2.60 | −1.51 |
| 2.70 | −1.49 |
| 2.80 | −0.86 |
| 2.90 | 0.19 |
| 3.00 | −0.74 |
| 3.10 | −1.61 |
| 3.20 | −1.65 |
| 3.30 | −1.35 |
| 3.40 | −0.71 |
| 3.50 | 0.40 |
| 3.60 | 1.86 |
| 3.70 | 3.22 |
| 3.80 | 3.96 |
| 3.90 | 3.87 |
| 4.00 | 3.26 |
| 4.10 | 2.60 |
| 4.20 | 2.03 |
| 4.30 | 1.47 |
| 4.40 | 0.84 |
| 4.50 | 0.17 |
| 4.60 | −0.46 |
| 4.70 | −1.01 |
| 4.80 | −1.43 |
| 4.90 | −1.66 |
| 5.00 | −1.69 |
| 5.10 | −1.56 |
| 5.20 | −1.36 |
| 5.30 | −1.18 |
| 5.40 | −1.10 |
| 5.50 | −1.06 |
| 5.60 | −0.98 |
| 5.70 | −0.77 |
| 5.80 | −0.46 |
| 5.90 | −0.16 |
| 6.00 | 0.03 |
| 6.10 | 0.12 |
| 6.20 | 0.16 |
| 6.30 | 0.17 |
| 6.40 | 0.20 |
| 6.50 | 0.29 |
| 6.60 | 0.44 |
| 6.70 | 0.62 |
| 6.80 | 0.82 |
| 6.90 | 1.09 |
| 7.00 | 1.41 |
| 7.10 | 1.65 |
| 7.20 | 1.64 |
| 7.30 | 1.37 |
| 7.40 | 0.93 |
| 7.50 | 0.49 |
| 7.60 | 0.14 |
| 7.70 | −0.08 |
| 7.80 | −0.20 |
| 7.90 | −0.31 |
| 8.00 | −0.47 |

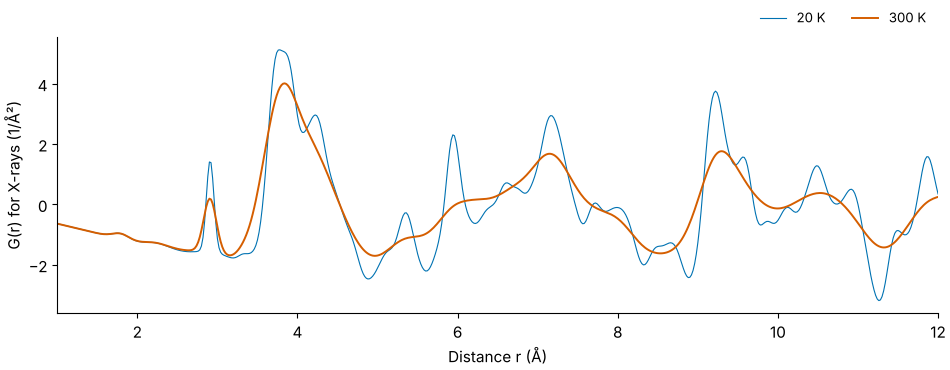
The reduced pair distribution function of S10 at 20 and 300 K, weighted for X-rays. The peaks' widths come from harmonic vibration alone, with no instrument's blur.

### Kinetic energies and isotopes

An atom's kinetic energy K is half of its share of every mode's energy, and its mean force constant is its mass times its mean square angular frequency. K exceeds the classical 3kT/2 by an amount that, when hot, goes as the force constant over the mass, so among one element's sites the stiffest draws the heavy isotopes most. Modes too soft to count elsewhere are given their classical energy here. For a nominal isotope one unit heavier than the element's mean mass m, whether or not it has one, ln β = (K/kT − 3/2)/(m + 1), to first order in the mass. For the first site below at 300 K that is (106.394/25.852 − 1.5)/(1.01 + 1) = 1302.55×10⁻³. Between two phases at equilibrium the difference of their 1000 ln β is the vibrational part of the fractionation, per thousand. In the heaviest elements the nucleus's size matters more.

| Element | Atoms | Nearest neighbour (Å) | K at 20 K (meV) | K at 300 K | K at 600 K | Force constant (N/m) | 1000 ln β at 300 K | At 600 K |
| --- | --- | --- | --- | --- | --- | --- | --- | --- |
| H | 1 | 0.750 | 92.755 | 106.394 | 134.920 | 187 | 1302.55 | 552.52 |
| H | 1 | 1.790 | 83.521 | 89.580 | 111.274 | 64 | 978.63 | 324.77 |
| H | 1 | 2.214 | 63.742 | 70.174 | 95.843 | 31 | 604.81 | 176.14 |
| H | 1 | 1.810 | 76.642 | 84.794 | 107.909 | 57 | 886.44 | 292.35 |
| H | 1 | 1.790 | 78.896 | 86.982 | 109.841 | 61 | 928.59 | 310.96 |
| H | 1 | 0.750 | 88.451 | 104.586 | 134.048 | 186 | 1267.70 | 544.12 |
| H | 1 | 1.795 | 80.815 | 87.680 | 109.991 | 61 | 942.04 | 312.41 |
| H | 1 | 1.807 | 83.961 | 89.411 | 110.800 | 62 | 975.38 | 320.20 |
| H | 1 | 2.723 | 55.551 | 63.142 | 91.126 | 23 | 469.34 | 130.70 |
| H | 1 | 2.193 | 79.513 | 84.648 | 105.996 | 50 | 883.63 | 273.93 |
| H | 1 | 2.279 | 75.721 | 79.467 | 101.487 | 41 | 783.82 | 230.50 |
| H | 1 | 1.806 | 79.155 | 86.399 | 108.860 | 58 | 917.37 | 301.52 |
| H | 1 | 2.270 | 72.542 | 77.328 | 100.353 | 39 | 742.61 | 219.58 |
| H | 1 | 0.750 | 92.444 | 106.618 | 135.197 | 188 | 1306.85 | 555.20 |
| H | 1 | 2.213 | 77.898 | 83.112 | 104.971 | 49 | 854.04 | 264.06 |
| H | 1 | 2.236 | 76.115 | 80.417 | 102.437 | 43 | 802.12 | 239.65 |
| H | 1 | 2.298 | 64.361 | 70.462 | 95.828 | 31 | 610.35 | 175.99 |
| H | 1 | 2.248 | 62.019 | 68.607 | 94.734 | 29 | 574.63 | 165.46 |
| H | 1 | 0.750 | 92.309 | 106.277 | 134.739 | 186 | 1300.28 | 550.78 |
| H | 1 | 2.167 | 90.412 | 93.658 | 111.953 | 61 | 1057.20 | 331.31 |
| H | 1 | 2.395 | 69.332 | 74.055 | 97.946 | 35 | 679.57 | 196.39 |
| H | 1 | 1.818 | 80.136 | 86.615 | 108.836 | 58 | 921.53 | 301.29 |
| H | 1 | 2.295 | 67.371 | 73.041 | 97.514 | 34 | 660.04 | 192.23 |
| H | 1 | 2.210 | 74.473 | 79.228 | 101.766 | 42 | 779.23 | 233.19 |
| H | 1 | 2.317 | 72.704 | 76.893 | 99.796 | 38 | 734.25 | 214.22 |
| H | 1 | 2.212 | 86.021 | 89.169 | 108.468 | 54 | 970.73 | 297.74 |
| H | 1 | 1.784 | 83.155 | 89.983 | 111.806 | 65 | 986.40 | 329.90 |
| Ca | 1 | 2.193 | 16.174 | 42.001 | 79.308 | 116 | 3.03 | 0.83 |
| Ca | 1 | 2.243 | 17.819 | 42.376 | 79.478 | 126 | 3.39 | 0.91 |
| Ca | 1 | 2.203 | 17.984 | 42.441 | 79.517 | 129 | 3.45 | 0.92 |
| Ca | 1 | 2.167 | 15.911 | 41.679 | 79.095 | 100 | 2.73 | 0.72 |
| Ca | 1 | 2.201 | 16.403 | 41.871 | 79.210 | 108 | 2.91 | 0.78 |
| Rb | 1 | 2.783 | 5.817 | 39.138 | 77.739 | 25 | 0.16 | 0.04 |
| Rb | 1 | 2.904 | 5.534 | 39.066 | 77.701 | 20 | 0.13 | 0.03 |
| Rb | 1 | 2.733 | 6.841 | 39.242 | 77.791 | 32 | 0.21 | 0.05 |
| Rb | 1 | 2.842 | 6.987 | 39.251 | 77.795 | 33 | 0.21 | 0.05 |
| Rb | 1 | 2.723 | 6.787 | 39.235 | 77.788 | 32 | 0.20 | 0.05 |
| Rb | 1 | 2.774 | 6.022 | 39.112 | 77.725 | 23 | 0.15 | 0.04 |
| Rb | 1 | 2.885 | 5.392 | 39.043 | 77.689 | 18 | 0.12 | 0.03 |
| Rb | 1 | 2.807 | 5.469 | 39.105 | 77.722 | 23 | 0.15 | 0.04 |
| Rb | 1 | 2.921 | 6.088 | 39.123 | 77.730 | 24 | 0.15 | 0.04 |
| Sn | 1 | 1.790 | 8.237 | 39.977 | 78.270 | 150 | 0.39 | 0.12 |
| Sn | 1 | 1.806 | 7.220 | 39.909 | 78.238 | 143 | 0.37 | 0.11 |
| Sn | 1 | 1.795 | 7.775 | 39.969 | 78.263 | 148 | 0.38 | 0.11 |
| Sn | 1 | 1.784 | 7.764 | 40.003 | 78.295 | 157 | 0.40 | 0.12 |

## Limits

As a test, six supercells were drawn from the harmonic phonons' own distribution of displacements, with zero-point motion. This is the rms force that the harmonic constants miss in them, as a share of the whole, at the first of 100, 300 and 600 K where it passes 40%. The test's supercell is smaller than the phonons', and has harmonic constants of its own. A large share need not shift an element's mean frequency much.

| T (K) | All atoms of S10 | H | Ca | Rb | Sn |
| --- | --- | --- | --- | --- | --- |
| 100 | 77% | 83% | 44% | 49% | 38% |

The motion is harmonic, so the peaks are symmetric. These values have no error bar of their own. With the force constants interpolated between the supercell's own wave vectors, S10 has imaginary modes down to 0.32i THz, which are left out of any sum that meets them. At q = (1/2, 1/2, 1/2) in the conventional cell's reciprocal axes, interpolation gives 0.32i THz, and a supercell that holds that wave vector gives 0.35i THz. So the structure may distort when cold, and values that hang on the lowest modes are unsure. In S10 77% of the rms force at 100 K isn't harmonic, so its values at that temperature and above are rough. No separate long-range electric term is added to the phonons, so the splitting of longitudinal from transverse optical modes is missing at Γ and rough near it. The Rb–H shell has no clear end, as the next distance after 3.261 Å is 3.342 Å. No G(r) is given for neutrons, since the mean scattering length that divides it is near zero or isn't tabulated. Hydrogen's ln β is rough, since it is first order in a mass that doubles.
